# Thermoelectric transport: Nb2V6SnO21, polymorph S2389

The bands are VASP's, in r²SCAN, with a Hubbard U where the polymorph has one.

The nominal charges in Nb2V6SnO21 are Nb +5, V +5, Sn +2 and O -2.

## Thermoelectric transport in Nb2V6SnO21 (S2389)

The values are those of state S2389, which stands for the polymorph. The bands, and any rates of scattering, are those of the calculation of the carriers.

### From the bands alone

The Seebeck coefficient S is the mean entropy that a carrier takes with it, over its charge. It depends on how the time between collisions changes with energy, and not on its size, so with few carriers, all of one kind, the bands nearly settle it. Rigid bands are filled to each doping. Two simple models show how much it hangs on the scattering: one time for all carriers, and a rate in proportion to the density of states, as sound waves give. σ/τ is the conductivity for each second of that one time. A mean S is tr(σS)/tr σ, in which each direction counts by its conductivity, so off-diagonal terms can put it outside the three entries shown. The second model's rate can turn the sign of S, which is that model's doing and no prediction. Where heat excites about as many carriers as the doping gives, electrons and holes cancel in S, which then hangs on the gap and on the ratio of their times.

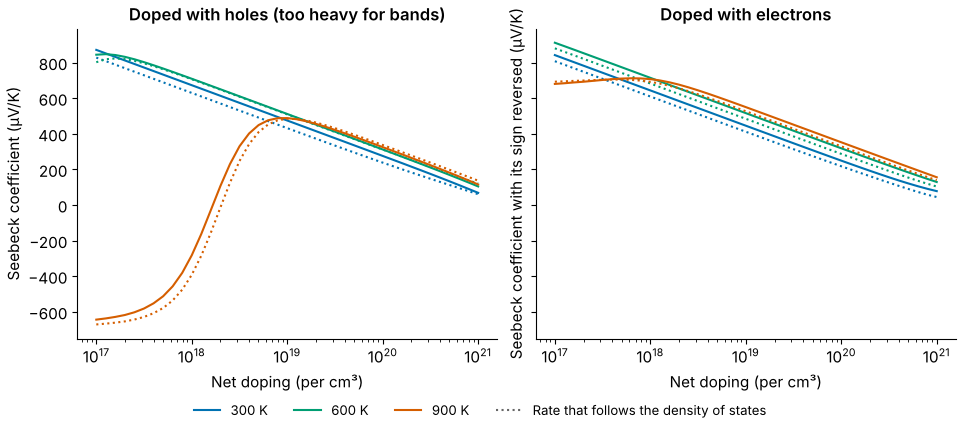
The Seebeck coefficient of Nb2V6SnO21 (S2389) from its bands alone, for grains side by side. Solid lines give every carrier the same time between collisions, and dotted ones a rate of scattering in proportion to the density of states. Where the carriers are too heavy for bands, the values are only formal.

With holes, which are too heavy for band transport, so that these are formal values, BoltzTraP2's sums give the following, with S in μV/K:

| T (K) | Net doping per cm³ | Fermi level into the band (eV) | S xx | S yy | S zz | Mean S | Mean S in the second model | σ/τ (S/(m s)) |
| --- | --- | --- | --- | --- | --- | --- | --- | --- |
| 300 | 10¹⁷ | −0.213 | +859 | +884 | +849 | +872 | +828 | 2.20×10¹⁴ |
| 300 | 3×10¹⁷ | −0.184 | +765 | +790 | +754 | +777 | +733 | 6.60×10¹⁴ |
| 300 | 10¹⁸ | −0.153 | +661 | +686 | +651 | +673 | +630 | 2.20×10¹⁵ |
| 300 | 3×10¹⁸ | −0.125 | +566 | +591 | +556 | +578 | +535 | 6.59×10¹⁵ |
| 300 | 10¹⁹ | −0.093 | +463 | +487 | +452 | +475 | +432 | 2.19×10¹⁶ |
| 300 | 3×10¹⁹ | −0.065 | +368 | +392 | +358 | +380 | +338 | 6.51×10¹⁶ |
| 300 | 10²⁰ | −0.032 | +266 | +288 | +254 | +276 | +238 | 2.11×10¹⁷ |
| 300 | 3×10²⁰ | 0.000 | +174 | +190 | +158 | +179 | +151 | 5.84×10¹⁷ |
| 300 | 10²¹ | +0.045 | +78 | +76 | +50 | +68 | +61 | 1.43×10¹⁸ |
| 600 | 10¹⁷ | −0.477 | +888 | +836 | +868 | +844 | +802 | 1.24×10¹⁴ |
| 600 | 3×10¹⁷ | −0.421 | +820 | +808 | +803 | +806 | +799 | 3.63×10¹⁴ |
| 600 | 10¹⁸ | −0.358 | +720 | +712 | +703 | +709 | +707 | 1.21×10¹⁵ |
| 600 | 3×10¹⁸ | −0.301 | +625 | +618 | +609 | +615 | +613 | 3.61×10¹⁵ |
| 600 | 10¹⁹ | −0.239 | +522 | +514 | +505 | +511 | +509 | 1.20×10¹⁶ |
| 600 | 3×10¹⁹ | −0.182 | +427 | +419 | +410 | +417 | +415 | 3.58×10¹⁶ |
| 600 | 10²⁰ | −0.118 | +323 | +314 | +306 | +312 | +312 | 1.17×10¹⁷ |
| 600 | 3×10²⁰ | −0.058 | +229 | +217 | +211 | +215 | +219 | 3.30×10¹⁷ |
| 600 | 10²¹ | +0.019 | +124 | +102 | +106 | +104 | +120 | 8.85×10¹⁷ |
| 900 | 10¹⁷ | −0.620 | −242 | −558 | −490 | −644 | −671 | 4.05×10¹⁵ |
| 900 | 3×10¹⁷ | −0.604 | −121 | −497 | −391 | −587 | −632 | 3.50×10¹⁵ |
| 900 | 10¹⁸ | −0.558 | +207 | −238 | +5 | −282 | −392 | 2.62×10¹⁵ |
| 900 | 3×10¹⁸ | −0.485 | +491 | +276 | +457 | +308 | +220 | 3.18×10¹⁵ |
| 900 | 10¹⁹ | −0.393 | +521 | +480 | +508 | +488 | +484 | 8.48×10¹⁵ |
| 900 | 3×10¹⁹ | −0.307 | +442 | +424 | +429 | +426 | +436 | 2.47×10¹⁶ |
| 900 | 10²⁰ | −0.212 | +339 | +323 | +327 | +325 | +337 | 8.09×10¹⁶ |
| 900 | 3×10²⁰ | −0.123 | +243 | +226 | +231 | +228 | +243 | 2.31×10¹⁷ |
| 900 | 10²¹ | −0.013 | +133 | +110 | +121 | +115 | +137 | 6.40×10¹⁷ |

With four different tenths of the k-points left out of the fit, the mean S at 300 K and 10¹⁹ holes per cm³ is +475.4, +474.1, +476.2 and +474.7.

With electrons, BoltzTraP2's sums give the following, with S in μV/K:

| T (K) | Net doping per cm³ | Fermi level into the band (eV) | S xx | S yy | S zz | Mean S | Mean S in the second model | σ/τ (S/(m s)) |
| --- | --- | --- | --- | --- | --- | --- | --- | --- |
| 300 | 10¹⁷ | −0.196 | −848 | −835 | −811 | −842 | −808 | 1.25×10¹⁵ |
| 300 | 3×10¹⁷ | −0.167 | −754 | −741 | −717 | −748 | −713 | 3.76×10¹⁵ |
| 300 | 10¹⁸ | −0.136 | −650 | −637 | −613 | −644 | −610 | 1.25×10¹⁶ |
| 300 | 3×10¹⁸ | −0.108 | −555 | −542 | −518 | −549 | −515 | 3.76×10¹⁶ |
| 300 | 10¹⁹ | −0.076 | −452 | −439 | −415 | −446 | −412 | 1.25×10¹⁷ |
| 300 | 3×10¹⁹ | −0.047 | −357 | −345 | −320 | −351 | −318 | 3.73×10¹⁷ |
| 300 | 10²⁰ | −0.012 | −255 | −244 | −218 | −249 | −218 | 1.22×10¹⁸ |
| 300 | 3×10²⁰ | +0.026 | −166 | −157 | −129 | −160 | −130 | 3.50×10¹⁸ |
| 300 | 10²¹ | +0.091 | −79 | −74 | −65 | −78 | −45 | 9.93×10¹⁸ |
| 600 | 10¹⁷ | −0.443 | −909 | −904 | −887 | −912 | −880 | 1.01×10¹⁵ |
| 600 | 3×10¹⁷ | −0.386 | −819 | −811 | −794 | −818 | −786 | 3.01×10¹⁵ |
| 600 | 10¹⁸ | −0.324 | −716 | −707 | −690 | −715 | −683 | 1.00×10¹⁶ |
| 600 | 3×10¹⁸ | −0.267 | −621 | −613 | −595 | −620 | −588 | 3.00×10¹⁶ |
| 600 | 10¹⁹ | −0.205 | −517 | −509 | −492 | −516 | −484 | 1.00×10¹⁷ |
| 600 | 3×10¹⁹ | −0.147 | −423 | −414 | −397 | −422 | −390 | 2.99×10¹⁷ |
| 600 | 10²⁰ | −0.082 | −319 | −311 | −295 | −319 | −287 | 9.85×10¹⁷ |
| 600 | 3×10²⁰ | −0.018 | −226 | −218 | −204 | −226 | −195 | 2.85×10¹⁸ |
| 600 | 10²¹ | +0.068 | −125 | −120 | −114 | −129 | −104 | 8.44×10¹⁸ |
| 900 | 10¹⁷ | −0.579 | −354 | −605 | −563 | −680 | −693 | 4.79×10¹⁵ |
| 900 | 3×10¹⁷ | −0.563 | −450 | −639 | −614 | −702 | −703 | 5.71×10¹⁵ |
| 900 | 10¹⁸ | −0.517 | −613 | −677 | −668 | −707 | −692 | 1.00×10¹⁶ |
| 900 | 3×10¹⁸ | −0.444 | −637 | −636 | −629 | −648 | −626 | 2.53×10¹⁶ |
| 900 | 10¹⁹ | −0.352 | −553 | −542 | −534 | −550 | −527 | 8.23×10¹⁶ |
| 900 | 3×10¹⁹ | −0.266 | −461 | −448 | −440 | −456 | −433 | 2.46×10¹⁷ |
| 900 | 10²⁰ | −0.171 | −357 | −344 | −337 | −352 | −330 | 8.10×10¹⁷ |
| 900 | 3×10²⁰ | −0.080 | −264 | −250 | −244 | −258 | −237 | 2.36×10¹⁸ |
| 900 | 10²¹ | +0.035 | −164 | −147 | −146 | −156 | −139 | 7.15×10¹⁸ |

With four different tenths of the k-points left out of the fit, the mean S at 300 K and 10¹⁹ electrons per cm³ is −445.4, −445.3, −445.5 and −444.8.

### Limits

The error bar on a Seebeck coefficient from the bands alone is its largest change when a tenth of the k-points is left out of the fit. That covers the sampling alone, and not the functional or the model. Along [0 0 1] and (0.90, −0.33, −0.27) the electrons' mass is over 3, so their motion that way would be by hopping, and band transport's values along it aren't to be believed. U − J is 2.6 eV on V d, as fixed by matching HSE06's moment in this compound. The moments were started parallel, as in the lowest of the calculated orders that fit this cell, and the cell ended with 4.0 μB. That state is kept at every temperature. That parts the two spins' edges by over 1.2 eV for holes and 1 meV for electrons. Once heat disorders the moments both spins would count alike, which can double a band's effective density of states and add up to (k/e) ln 2 to the size of its Seebeck coefficient. Any open shell's filling is the one in which the run settled, and wasn't compared with others. No power factor is given. Moments that heat has disordered would scatter the carriers and change their bands, which this calculation leaves out. The holes are so heavy that they may hop, and the Seebeck coefficient of a band then doesn't apply. The bands are taken as rigid, and as they are at 0 K. Whether the crystal can be doped so far, or survives these temperatures, isn't decided here.
